# The search for the structures of YbUCr2Se6

The nominal charges in YbUCr2Se6 are Yb +3, U +3, Cr +3 and Se -2. A search relaxed 12697 starts, in cells of up to 60 atoms, and found 873 distinct states, numbered from the lowest. These energies come from the open learned potential PET-OMat (pet-omat-s v1.0.0), an open potential that learned PBE, not from DFT, and are for static structures at zero pressure. They are in meV per atom above the lowest state. A structure is given by its space group, its conventional cell in Å and degrees, and one atom of each site, with its Wyckoff position and fractional coordinates. Wave vectors and meshes refer to the primitive cell that was calculated, which isn't always the one printed. An atom's neighbours are those within 1.2 times the distance of its nearest, with each distance scaled by the two atoms' covalent radii, and any within the sum of those radii.

## The course of the search

Of the states, 85 lie within 5 meV/atom of the lowest, 91 within 10, 270 within 25, 545 within 50 and 792 within 100. After the first search, 3 more lineages each began from starts of their own, and then all were merged. Before the merger the first search ended at +2.6 meV/atom, and the others at +1.0, +0.9 and +1.2. No start reached the lowest state directly: it came from changing or reordering another. Within 50 meV/atom of it, starts reached 541 states, 355 of them only once and 34 twice. By the Chao1 estimate about 1795 more in that range were missed.

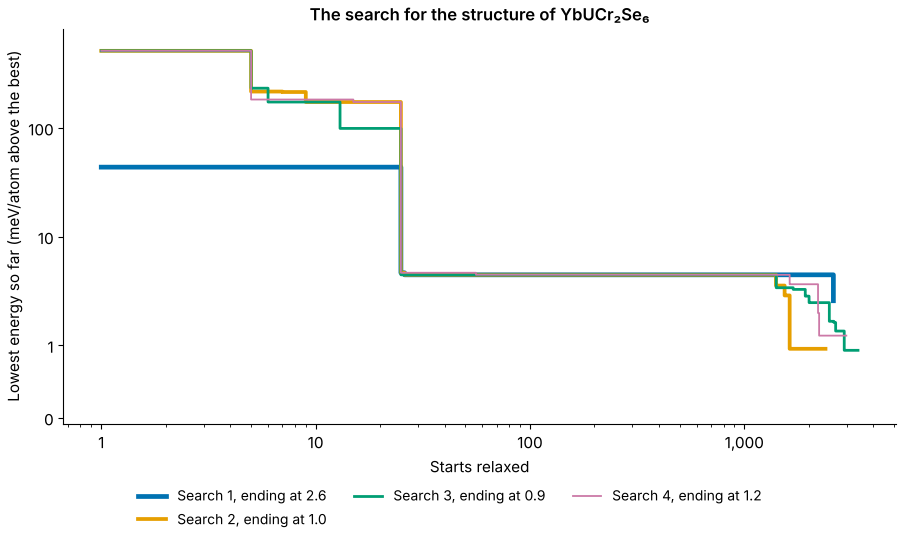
The lowest energy against the number of starts in 4 independent searches, which ended at 2.6, 1.0, 0.9 and 1.2 meV/atom above the lowest state. The first search's last step came from reordering its atoms. They were then merged, and 1,320 more starts, not shown, found nothing lower. The energy axis is linear up to 1 meV/atom and logarithmic above.

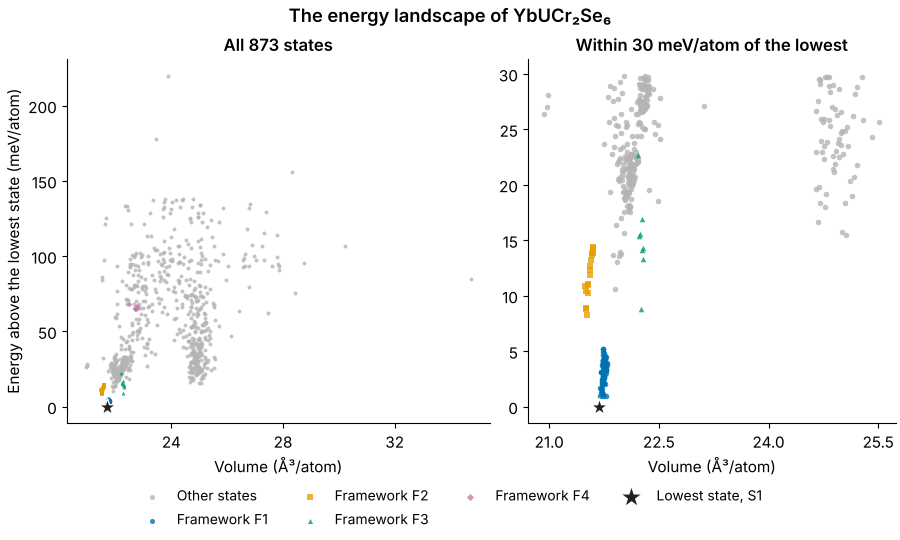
The energy and volume of the 873 states that the search relaxed fully, of which 384 lie within 30 meV/atom of the lowest. The lowest, S1, has space group Pmc21 and 21.68 Å³/atom. Only the lower starts were followed to the end, so high states are under-counted. A framework's colour marks any state that loosely matches its geometry, in a cell of any size.

## The low-lying structures

S1, with 60 atoms in the cell that was calculated:
Pmc21; a 9.418, b 19.228, c 7.185, α 90.0, β 90.0, γ 90.0
Yb 2a 0.000 0.271 0.616
Yb 2b 0.500 0.436 0.885
Yb 2a 0.000 0.401 0.114
U 2b 0.500 0.106 0.875
U 2a 0.000 0.064 0.126
U 2b 0.500 0.231 0.375
Cr 4c 0.250 0.083 0.501
Cr 4c 0.750 0.249 0.000
Cr 4c 0.250 0.416 0.503
Se 4c 0.193 0.029 0.823
Se 4c 0.809 0.305 0.319
Se 4c 0.308 0.195 0.676
Se 4c 0.306 0.137 0.180
Se 2a 0.000 0.132 0.470
Se 2b 0.500 0.034 0.535
Se 2a 0.000 0.200 0.958
Se 2b 0.500 0.297 0.028
Se 4c 0.189 0.360 0.822
Se 4c 0.312 0.527 0.682
Se 2a 0.000 0.464 0.462
Se 2b 0.500 0.367 0.541
Yb has 8 Se at 2.78–3.30 Å; U has 8 Se at 2.80–3.27 Å; Cr has 6 Se at 2.54–2.61 Å.
Volume 21.68 Å³/atom. Energy 0.0 meV/atom.
By those neighbours, the Yb polyhedra share corners and edges with one another and form sheets; the U polyhedra share corners and edges with one another and form sheets; the Cr polyhedra share corners with one another and form a three-dimensional network. All the bonds between cations and anions together form a three-dimensional network.

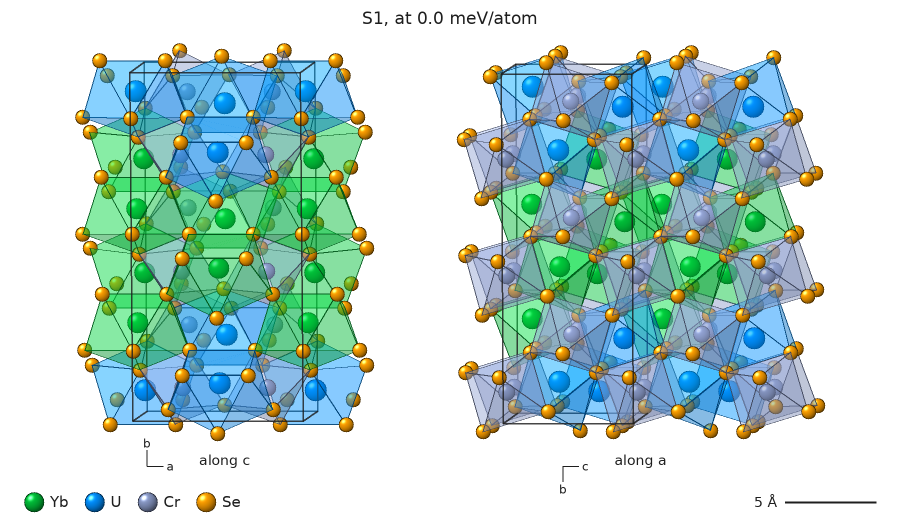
S1, at 0.0 meV/atom, seen along c (left) and along a (right), with its conventional cell outlined. Polyhedra are drawn round Yb, U and Cr.

S2, with 60 atoms in the cell that was calculated:
P1; a 7.187, b 9.417, c 19.234, α 90.0, β 90.1, γ 90.0
Yb 0.114 0.501 0.484
Yb 0.886 0.001 0.516
Yb 0.383 0.999 0.319
Yb 0.613 0.499 0.354
Yb 0.387 0.999 0.646
Yb 0.617 0.499 0.681
U 0.124 0.501 0.812
U 0.872 0.001 0.852
U 0.128 0.501 0.148
U 0.876 0.001 0.188
U 0.375 0.000 0.976
U 0.625 0.500 0.024
Cr 0.500 0.251 0.500
Cr 0.998 0.750 0.332
Cr 0.998 0.250 0.333
Cr 0.500 0.750 0.500
Cr 0.497 0.250 0.835
Cr 0.002 0.750 0.668
Cr 0.002 0.250 0.668
Cr 0.497 0.750 0.834
Cr 0.503 0.250 0.165
Cr 0.000 0.750 0.000
Cr 0.000 0.250 0.000
Cr 0.503 0.750 0.165
Se 0.181 0.188 0.557
Se 0.675 0.809 0.278
Se 0.674 0.192 0.278
Se 0.315 0.312 0.390
Se 0.316 0.689 0.389
Se 0.820 0.311 0.444
Se 0.819 0.689 0.443
Se 0.179 0.811 0.556
Se 0.537 0.001 0.452
Se 0.463 0.501 0.548
Se 0.034 0.000 0.379
Se 0.957 0.500 0.284
Se 0.174 0.195 0.887
Se 0.685 0.812 0.610
Se 0.684 0.189 0.611
Se 0.326 0.309 0.722
Se 0.326 0.692 0.722
Se 0.816 0.309 0.778
Se 0.815 0.690 0.778
Se 0.174 0.806 0.887
Se 0.526 0.000 0.786
Se 0.464 0.500 0.885
Se 0.044 0.000 0.716
Se 0.966 0.500 0.621
Se 0.184 0.190 0.222
Se 0.678 0.807 0.946
Se 0.678 0.193 0.946
Se 0.322 0.308 0.054
Se 0.322 0.693 0.054
Se 0.826 0.306 0.113
Se 0.826 0.695 0.113
Se 0.184 0.809 0.222
Se 0.536 0.000 0.115
Se 0.474 0.500 0.214
Se 0.036 0.000 0.048
Se 0.964 0.500 0.952
Yb has 8 Se at 2.77–3.30 Å; U has 8 Se at 2.79–3.28 Å; Cr has 6 Se at 2.53–2.62 Å.
Volume 21.70 Å³/atom. Energy +0.9 meV/atom.
By those neighbours, the Yb polyhedra share corners and edges with one another and form sheets; the U polyhedra share corners and edges with one another and form sheets; the Cr polyhedra share corners with one another and form a three-dimensional network. All the bonds between cations and anions together form a three-dimensional network.

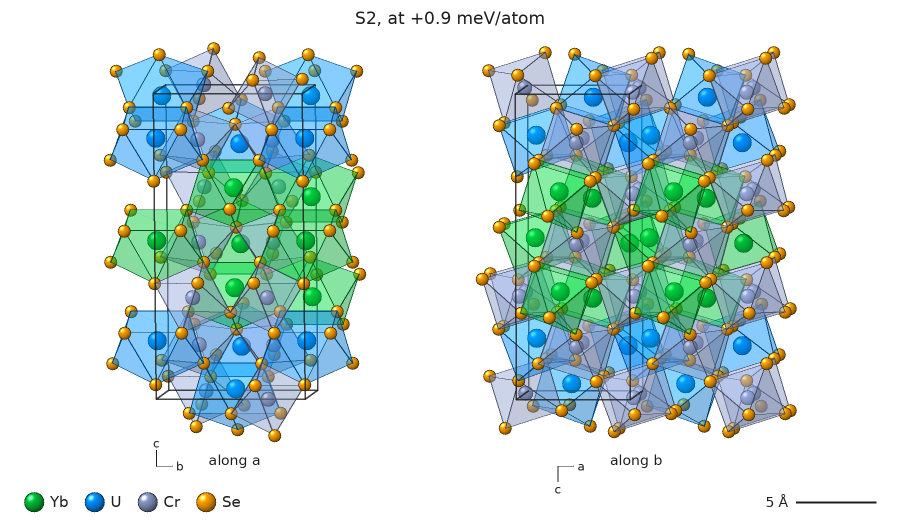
S2, at +0.9 meV/atom, seen along a (left) and along b (right), with its conventional cell outlined. Polyhedra are drawn round Yb, U and Cr.

S3, with 40 atoms in the cell that was calculated:
P21; a 9.631, b 9.418, c 9.647, α 90.0, β 96.6, γ 90.0
Yb 2a 0.332 0.499 0.216
Yb 2a 0.221 0.999 0.837
U 2a 0.154 0.000 0.280
U 2a 0.718 0.999 0.344
Cr 2a 0.000 0.750 0.000
Cr 2a 0.500 0.250 0.000
Cr 2a 0.000 0.249 0.500
Cr 2a 0.500 0.749 0.500
Se 2a 0.575 0.689 0.257
Se 2a 0.919 0.192 0.244
Se 2a 0.575 0.310 0.257
Se 2a 0.919 0.807 0.245
Se 2a 0.242 0.693 0.418
Se 2a 0.242 0.305 0.418
Se 2a 0.089 0.999 0.557
Se 2a 0.442 0.999 0.409
Se 2a 0.948 0.999 0.910
Se 2a 0.593 0.000 0.054
Se 2a 0.256 0.188 0.074
Se 2a 0.256 0.811 0.075
Yb has 8 Se at 2.78–3.28 Å; U has 8 Se at 2.80–3.30 Å; Cr has 6 Se at 2.54–2.62 Å.
Volume 21.73 Å³/atom. Energy +1.0 meV/atom.
By those neighbours, the Yb polyhedra share corners and edges with one another and form sheets; the U polyhedra share corners and edges with one another and form sheets; the Cr polyhedra share corners with one another and form a three-dimensional network. All the bonds between cations and anions together form a three-dimensional network.

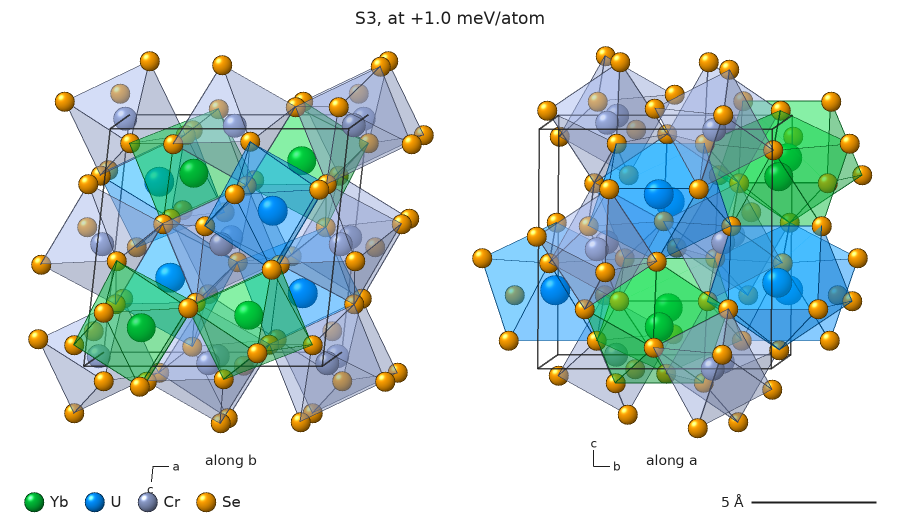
S3, at +1.0 meV/atom, seen along b (left) and along a (right), with its conventional cell outlined. Polyhedra are drawn round Yb, U and Cr.

S4, with 60 atoms in the cell that was calculated:
P1; a 6.420, b 9.453, c 21.528, α 90.1, β 90.0, γ 90.0
Yb 0.063 0.237 0.208
Yb 0.563 0.763 0.792
Yb 0.554 0.760 0.119
Yb 0.457 0.264 0.045
Yb 0.957 0.736 0.955
Yb 0.054 0.240 0.881
U 0.945 0.748 0.289
U 0.445 0.252 0.711
U 0.940 0.747 0.626
U 0.070 0.249 0.542
U 0.570 0.751 0.458
U 0.441 0.253 0.374
Cr 0.513 0.001 0.919
Cr 0.013 0.999 0.081
Cr 0.001 0.498 0.082
Cr 0.502 0.502 0.917
Cr 0.510 0.002 0.248
Cr 0.009 0.999 0.416
Cr 0.004 0.498 0.415
Cr 0.502 0.502 0.248
Cr 0.508 0.001 0.584
Cr 0.011 0.998 0.752
Cr 0.002 0.498 0.752
Cr 0.504 0.502 0.585
Se 0.163 0.442 0.306
Se 0.663 0.558 0.694
Se 0.673 0.945 0.692
Se 0.344 0.058 0.811
Se 0.324 0.430 0.814
Se 0.823 0.570 0.186
Se 0.843 0.942 0.189
Se 0.173 0.055 0.308
Se 0.363 0.753 0.905
Se 0.649 0.253 0.930
Se 0.863 0.247 0.095
Se 0.149 0.747 0.070
Se 0.166 0.443 0.644
Se 0.664 0.557 0.025
Se 0.692 0.930 0.020
Se 0.349 0.058 0.140
Se 0.324 0.435 0.146
Se 0.839 0.556 0.524
Se 0.845 0.943 0.525
Se 0.172 0.058 0.644
Se 0.362 0.752 0.237
Se 0.654 0.252 0.260
Se 0.860 0.248 0.427
Se 0.150 0.748 0.405
Se 0.164 0.443 0.975
Se 0.666 0.556 0.356
Se 0.672 0.942 0.356
Se 0.345 0.057 0.476
Se 0.339 0.444 0.476
Se 0.824 0.566 0.855
Se 0.849 0.942 0.860
Se 0.193 0.070 0.980
Se 0.360 0.751 0.573
Se 0.650 0.252 0.595
Se 0.862 0.248 0.763
Se 0.154 0.748 0.740
Yb has 7 Se at 2.76–3.16 Å; U has 8 Se at 2.80–3.32 Å; Cr has 6 Se at 2.53–2.63 Å.
Volume 21.77 Å³/atom. Energy +1.0 meV/atom.
By those neighbours, the Yb polyhedra share corners and edges with one another and form sheets; the U polyhedra share corners and edges with one another and form sheets; the Cr polyhedra share corners with one another and form a three-dimensional network. All the bonds between cations and anions together form a three-dimensional network.

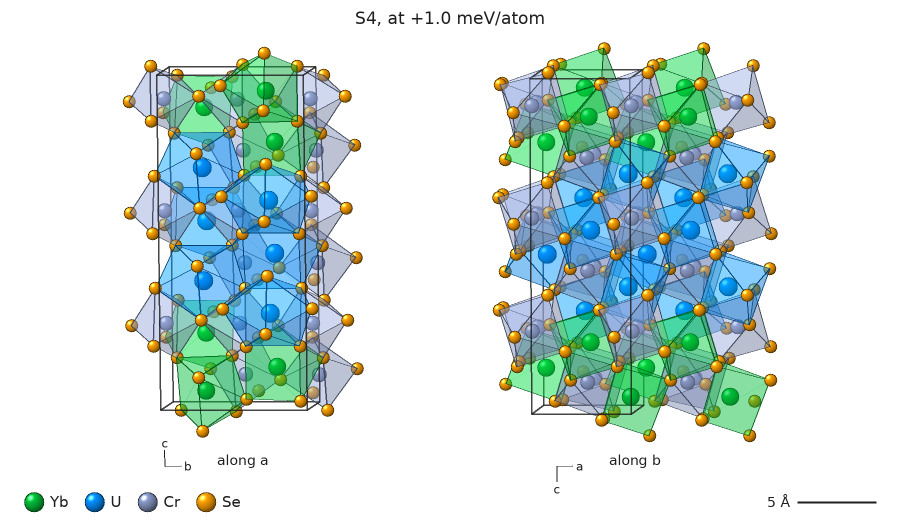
S4, at +1.0 meV/atom, seen along a (left) and along b (right), with its conventional cell outlined. Polyhedra are drawn round Yb, U and Cr.

S5, with 60 atoms in the cell that was calculated:
Pc; a 6.421, b 21.532, c 11.408, α 90.0, β 124.2, γ 90.0
Yb 2a 0.936 0.708 0.000
Yb 2a 0.947 0.619 0.500
Yb 2a 0.544 0.545 0.000
U 2a 0.556 0.789 0.500
U 2a 0.559 0.127 0.500
U 2a 0.930 0.042 0.000
Cr 2a 0.242 0.418 0.749
Cr 2a 0.744 0.582 0.751
Cr 2a 0.244 0.748 0.750
Cr 2a 0.744 0.915 0.751
Cr 2a 0.243 0.915 0.249
Cr 2a 0.743 0.748 0.250
Se 2a 0.026 0.807 0.194
Se 2a 0.638 0.193 0.306
Se 2a 0.479 0.312 0.813
Se 2a 0.853 0.312 0.187
Se 2a 0.137 0.405 0.500
Se 2a 0.351 0.430 0.000
Se 2a 0.024 0.144 0.193
Se 2a 0.635 0.523 0.312
Se 2a 0.011 0.523 0.688
Se 2a 0.473 0.643 0.811
Se 2a 0.852 0.643 0.190
Se 2a 0.465 0.024 0.307
Se 2a 0.852 0.024 0.693
Se 2a 0.638 0.144 0.807
Se 2a 0.138 0.737 0.500
Se 2a 0.346 0.760 0.000
Se 2a 0.140 0.927 0.000
Se 2a 0.350 0.905 0.500
Yb has 6 or 8 Se at 2.76–3.31 Å (uncounted ones from 3.33); U has 8 Se at 2.80–3.27 Å; Cr has 6 Se at 2.54–2.63 Å.
Volume 21.74 Å³/atom. Energy +1.1 meV/atom.
By those neighbours, the Yb polyhedra share corners and edges with one another and form sheets; the U polyhedra share corners and edges with one another and form sheets; the Cr polyhedra share corners with one another and form a three-dimensional network. All the bonds between cations and anions together form a three-dimensional network.

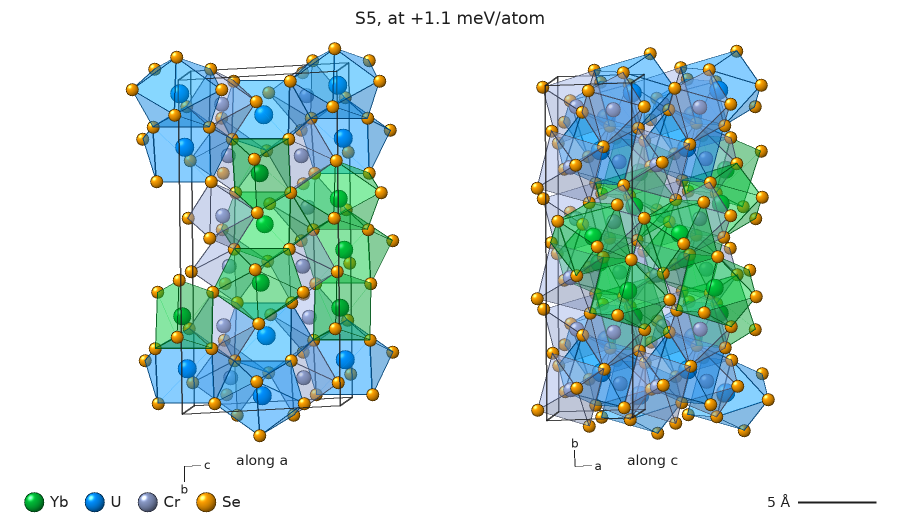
S5, at +1.1 meV/atom, seen along a (left) and along c (right), with its conventional cell outlined. Polyhedra are drawn round Yb, U and Cr.

S6, with 40 atoms in the cell that was calculated:
P-1; a 7.192, b 9.410, c 12.826, α 90.0, β 90.0, γ 90.0
Yb 2i 0.116 0.250 0.718
Yb 2i 0.385 0.750 0.471
U 2i 0.125 0.250 0.220
U 2i 0.374 0.750 0.972
Cr 1a 0.000 0.000 0.000
Cr 2i 0.500 0.000 0.751
Cr 1c 0.000 0.500 0.000
Cr 2i 0.500 0.500 0.751
Cr 1b 0.000 0.000 0.500
Cr 1g 0.000 0.500 0.500
Se 2i 0.542 0.750 0.177
Se 2i 0.970 0.250 0.925
Se 2i 0.178 0.941 0.833
Se 2i 0.322 0.057 0.081
Se 2i 0.321 0.443 0.081
Se 2i 0.177 0.559 0.833
Se 2i 0.530 0.750 0.677
Se 2i 0.959 0.250 0.427
Se 2i 0.180 0.941 0.333
Se 2i 0.321 0.060 0.584
Se 2i 0.320 0.439 0.584
Se 2i 0.180 0.558 0.333
Yb has 8 Se at 2.80–3.30 Å; U has 8 Se at 2.80–3.27 Å; Cr has 6 Se at 2.54–2.61 Å.
Volume 21.70 Å³/atom. Energy +1.2 meV/atom.
By those neighbours, the Yb polyhedra share corners and edges with one another and form sheets; the U polyhedra share corners and edges with one another and form sheets; the Cr polyhedra share corners with one another and form a three-dimensional network. All the bonds between cations and anions together form a three-dimensional network.

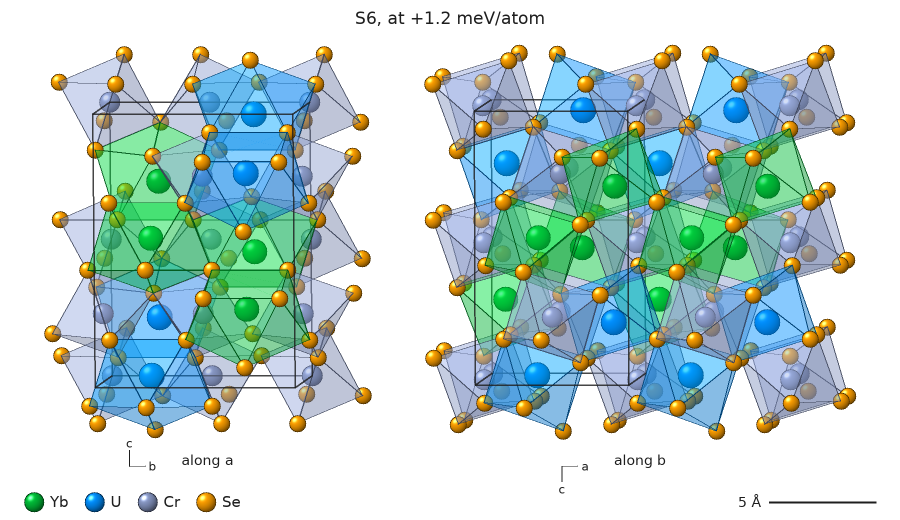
S6, at +1.2 meV/atom, seen along a (left) and along b (right), with its conventional cell outlined. Polyhedra are drawn round Yb, U and Cr.

S7, with 60 atoms in the cell that was calculated:
Pm; a 7.191, b 9.420, c 19.238, α 90.0, β 90.0, γ 90.0
Yb 1b 0.886 0.500 0.764
Yb 1a 0.116 0.000 0.729
Yb 1b 0.885 0.500 0.436
Yb 1a 0.616 0.000 0.601
Yb 1b 0.387 0.500 0.567
Yb 1a 0.622 0.000 0.269
U 1a 0.630 0.000 0.935
U 1b 0.380 0.500 0.894
U 1a 0.123 0.000 0.396
U 1b 0.880 0.500 0.105
U 1a 0.130 0.000 0.063
U 1b 0.379 0.500 0.229
Cr 2c 0.500 0.250 0.750
Cr 2c 0.007 0.751 0.917
Cr 2c 0.501 0.251 0.416
Cr 2c 0.000 0.750 0.583
Cr 2c 0.505 0.250 0.083
Cr 2c 0.005 0.750 0.249
Se 2c 0.819 0.188 0.693
Se 2c 0.329 0.807 0.971
Se 2c 0.687 0.309 0.861
Se 2c 0.177 0.308 0.805
Se 1a 0.460 0.000 0.799
Se 1b 0.536 0.500 0.703
Se 1a 0.975 0.000 0.868
Se 1b 0.040 0.500 0.966
Se 2c 0.820 0.190 0.359
Se 2c 0.321 0.811 0.639
Se 2c 0.680 0.312 0.526
Se 2c 0.181 0.309 0.471
Se 1a 0.469 0.000 0.464
Se 1b 0.542 0.500 0.367
Se 1a 0.961 0.000 0.534
Se 1b 0.040 0.500 0.630
Se 2c 0.827 0.193 0.029
Se 2c 0.326 0.807 0.303
Se 2c 0.681 0.308 0.194
Se 2c 0.183 0.306 0.137
Se 1a 0.473 0.000 0.132
Se 1b 0.539 0.500 0.034
Se 1a 0.966 0.000 0.201
Se 1b 0.034 0.500 0.297
Yb has 8 Se at 2.77–3.31 Å; U has 8 Se at 2.79–3.28 Å; Cr has 6 Se at 2.53–2.61 Å.
Volume 21.72 Å³/atom. Energy +1.4 meV/atom.
By those neighbours, the Yb polyhedra share corners and edges with one another and form sheets; the U polyhedra share corners and edges with one another and form sheets; the Cr polyhedra share corners with one another and form a three-dimensional network. All the bonds between cations and anions together form a three-dimensional network.

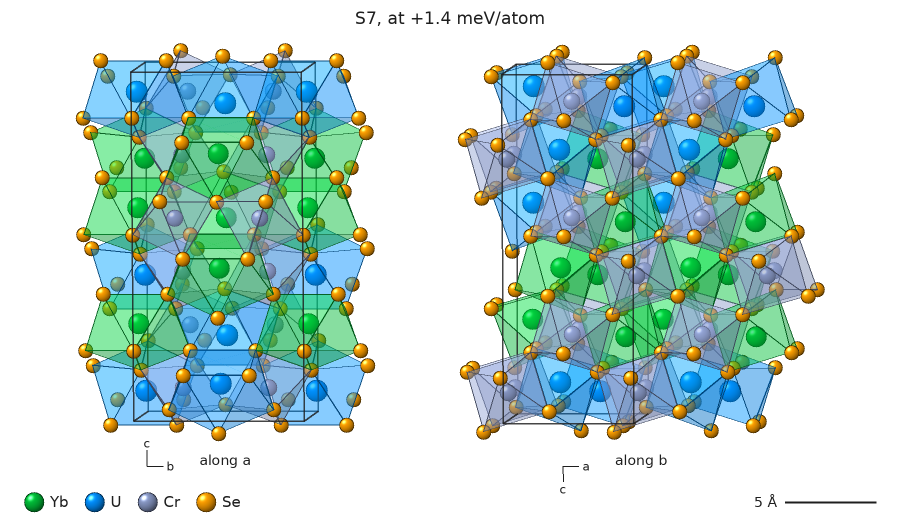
S7, at +1.4 meV/atom, seen along a (left) and along b (right), with its conventional cell outlined. Polyhedra are drawn round Yb, U and Cr.

S8, with 60 atoms in the cell that was calculated:
P1; a 7.192, b 9.414, c 19.240, α 90.1, β 90.1, γ 90.0
Yb 0.884 0.000 0.728
Yb 0.112 0.500 0.437
Yb 0.882 0.000 0.401
Yb 0.386 0.000 0.599
Yb 0.614 0.500 0.563
Yb 0.883 0.001 0.060
U 0.126 0.500 0.768
U 0.377 0.001 0.936
U 0.628 0.501 0.895
U 0.124 0.500 0.106
U 0.375 0.000 0.267
U 0.627 0.501 0.231
Cr 0.500 0.750 0.750
Cr 0.002 0.251 0.915
Cr 0.001 0.750 0.915
Cr 0.501 0.250 0.750
Cr 0.496 0.751 0.415
Cr 0.998 0.250 0.582
Cr 0.998 0.750 0.582
Cr 0.496 0.249 0.415
Cr 0.498 0.751 0.081
Cr 0.001 0.251 0.248
Cr 0.001 0.750 0.247
Cr 0.498 0.251 0.081
Se 0.181 0.809 0.694
Se 0.682 0.193 0.970
Se 0.681 0.808 0.970
Se 0.323 0.694 0.862
Se 0.323 0.307 0.862
Se 0.824 0.692 0.803
Se 0.824 0.309 0.804
Se 0.181 0.191 0.694
Se 0.542 0.000 0.798
Se 0.471 0.500 0.701
Se 0.033 0.000 0.866
Se 0.971 0.501 0.965
Se 0.175 0.811 0.360
Se 0.679 0.188 0.639
Se 0.678 0.810 0.639
Se 0.318 0.689 0.526
Se 0.318 0.311 0.526
Se 0.816 0.689 0.472
Se 0.816 0.311 0.472
Se 0.175 0.190 0.360
Se 0.535 0.000 0.462
Se 0.455 0.500 0.367
Se 0.037 0.000 0.535
Se 0.959 0.500 0.631
Se 0.175 0.807 0.027
Se 0.683 0.190 0.304
Se 0.682 0.810 0.304
Se 0.324 0.696 0.195
Se 0.325 0.306 0.195
Se 0.820 0.691 0.137
Se 0.820 0.311 0.137
Se 0.175 0.194 0.028
Se 0.539 0.001 0.128
Se 0.463 0.501 0.033
Se 0.031 0.000 0.197
Se 0.974 0.500 0.297
Yb has 8 Se at 2.77–3.32 Å; U has 8 Se at 2.79–3.28 Å; Cr has 6 Se at 2.53–2.62 Å.
Volume 21.71 Å³/atom. Energy +1.6 meV/atom.
By those neighbours, the Yb polyhedra share corners and edges with one another and form isolated groups and sheets; the U polyhedra share corners and edges with one another and form sheets; the Cr polyhedra share corners with one another and form a three-dimensional network. All the bonds between cations and anions together form a three-dimensional network.

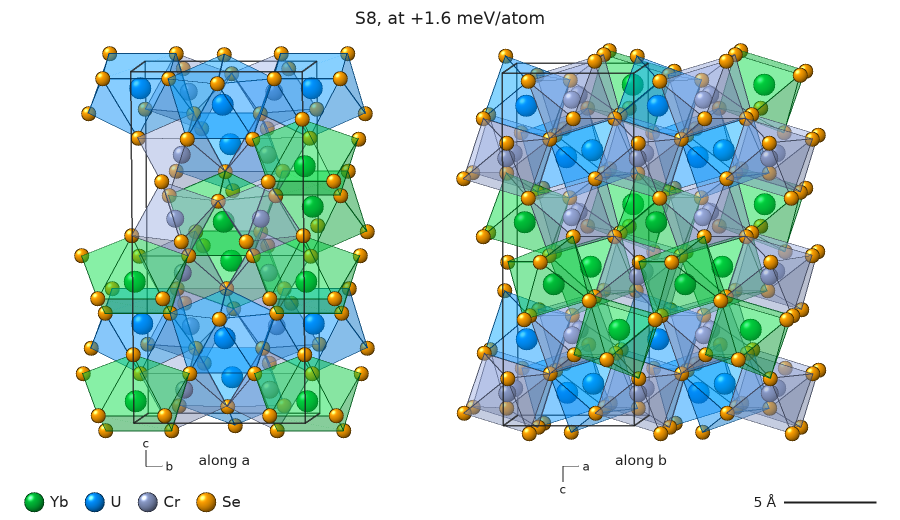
S8, at +1.6 meV/atom, seen along a (left) and along b (right), with its conventional cell outlined. Polyhedra are drawn round Yb, U and Cr.

S9, with 60 atoms in the cell that was calculated:
P1; a 7.194, b 9.413, c 19.245, α 90.0, β 90.1, γ 90.0
Yb 0.117 0.498 0.764
Yb 0.886 0.999 0.729
Yb 0.114 0.498 0.438
Yb 0.385 0.000 0.601
Yb 0.614 0.500 0.566
Yb 0.879 0.999 0.061
U 0.374 0.000 0.935
U 0.624 0.500 0.896
U 0.874 0.999 0.396
U 0.121 0.499 0.106
U 0.372 0.000 0.268
U 0.623 0.500 0.231
Cr 0.503 0.749 0.750
Cr 0.998 0.250 0.916
Cr 0.997 0.750 0.916
Cr 0.503 0.250 0.750
Cr 0.498 0.750 0.415
Cr 0.002 0.250 0.582
Cr 0.002 0.749 0.582
Cr 0.498 0.249 0.415
Cr 0.495 0.750 0.083
Cr 0.998 0.250 0.249
Cr 0.997 0.750 0.249
Cr 0.495 0.249 0.083
Se 0.184 0.811 0.693
Se 0.677 0.192 0.972
Se 0.677 0.807 0.971
Se 0.317 0.690 0.860
Se 0.318 0.309 0.861
Se 0.825 0.690 0.804
Se 0.825 0.309 0.804
Se 0.183 0.189 0.693
Se 0.543 0.999 0.799
Se 0.465 0.499 0.702
Se 0.029 0.000 0.867
Se 0.967 0.500 0.966
Se 0.176 0.810 0.360
Se 0.682 0.188 0.639
Se 0.680 0.810 0.638
Se 0.320 0.688 0.526
Se 0.321 0.309 0.527
Se 0.818 0.690 0.471
Se 0.818 0.308 0.472
Se 0.175 0.190 0.360
Se 0.529 0.999 0.464
Se 0.455 0.499 0.367
Se 0.040 0.000 0.533
Se 0.962 0.500 0.630
Se 0.173 0.807 0.028
Se 0.677 0.193 0.303
Se 0.676 0.806 0.303
Se 0.319 0.694 0.195
Se 0.320 0.305 0.196
Se 0.818 0.690 0.138
Se 0.818 0.309 0.138
Se 0.173 0.193 0.029
Se 0.537 0.000 0.130
Se 0.461 0.499 0.035
Se 0.027 0.000 0.199
Se 0.969 0.500 0.298
Yb has 8 Se at 2.77–3.32 Å; U has 8 Se at 2.80–3.29 Å; Cr has 6 Se at 2.53–2.62 Å.
Volume 21.72 Å³/atom. Energy +1.6 meV/atom.
By those neighbours, the Yb polyhedra share corners and edges with one another and form isolated groups and sheets; the U polyhedra share corners and edges with one another and form sheets; the Cr polyhedra share corners with one another and form a three-dimensional network. All the bonds between cations and anions together form a three-dimensional network.

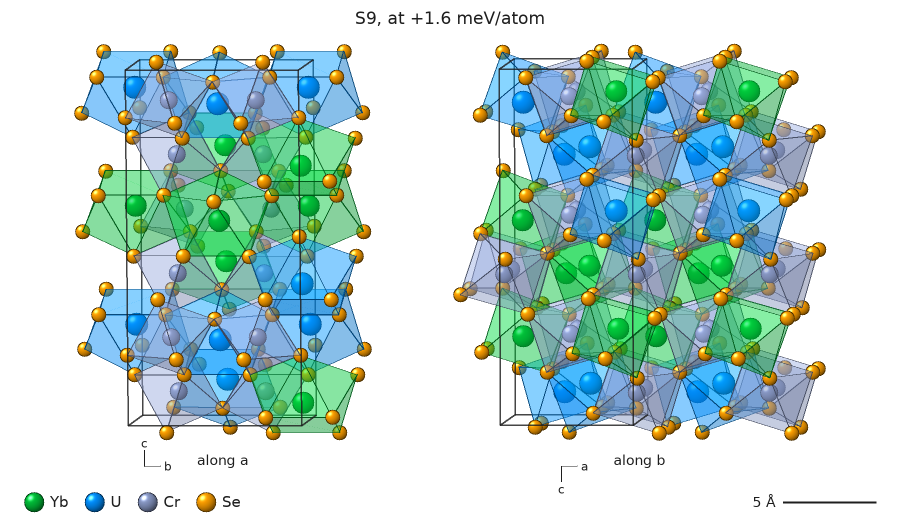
S9, at +1.6 meV/atom, seen along a (left) and along b (right), with its conventional cell outlined. Polyhedra are drawn round Yb, U and Cr.

S10, with 60 atoms in the cell that was calculated:
P1; a 7.188, b 9.421, c 19.225, α 89.9, β 90.0, γ 90.0
Yb 0.116 0.498 0.763
Yb 0.886 0.999 0.732
Yb 0.379 0.000 0.931
Yb 0.116 0.499 0.437
Yb 0.385 0.000 0.602
Yb 0.614 0.500 0.566
U 0.620 0.499 0.894
U 0.874 0.999 0.397
U 0.126 0.500 0.104
U 0.876 0.999 0.057
U 0.374 0.000 0.270
U 0.626 0.500 0.230
Cr 0.500 0.749 0.750
Cr 0.994 0.249 0.918
Cr 0.994 0.749 0.917
Cr 0.500 0.249 0.750
Cr 0.500 0.749 0.415
Cr 0.001 0.250 0.582
Cr 0.002 0.749 0.582
Cr 0.500 0.249 0.415
Cr 0.501 0.750 0.084
Cr 0.001 0.250 0.249
Cr 0.001 0.750 0.249
Cr 0.501 0.250 0.084
Se 0.182 0.811 0.693
Se 0.670 0.195 0.970
Se 0.669 0.804 0.969
Se 0.311 0.686 0.859
Se 0.312 0.311 0.859
Se 0.824 0.691 0.804
Se 0.823 0.307 0.804
Se 0.181 0.188 0.693
Se 0.538 0.999 0.798
Se 0.465 0.499 0.702
Se 0.029 0.999 0.871
Se 0.960 0.499 0.967
Se 0.176 0.808 0.360
Se 0.683 0.187 0.639
Se 0.682 0.811 0.639
Se 0.321 0.688 0.526
Se 0.322 0.309 0.526
Se 0.819 0.690 0.471
Se 0.818 0.308 0.471
Se 0.176 0.191 0.361
Se 0.528 0.999 0.463
Se 0.458 0.499 0.366
Se 0.041 0.000 0.533
Se 0.962 0.499 0.629
Se 0.182 0.808 0.027
Se 0.680 0.193 0.303
Se 0.679 0.807 0.303
Se 0.323 0.694 0.195
Se 0.323 0.306 0.196
Se 0.824 0.693 0.137
Se 0.824 0.307 0.137
Se 0.182 0.191 0.027
Se 0.540 0.999 0.132
Se 0.469 0.500 0.035
Se 0.034 0.000 0.198
Se 0.970 0.500 0.298
Yb has 8 Se at 2.77–3.32 Å; U has 8 Se at 2.80–3.31 Å; Cr has 6 Se at 2.53–2.61 Å.
Volume 21.70 Å³/atom. Energy +1.7 meV/atom.
By those neighbours, the Yb polyhedra share corners and edges with one another and form sheets; the U polyhedra share corners and edges with one another and form sheets; the Cr polyhedra share corners with one another and form a three-dimensional network. All the bonds between cations and anions together form a three-dimensional network.

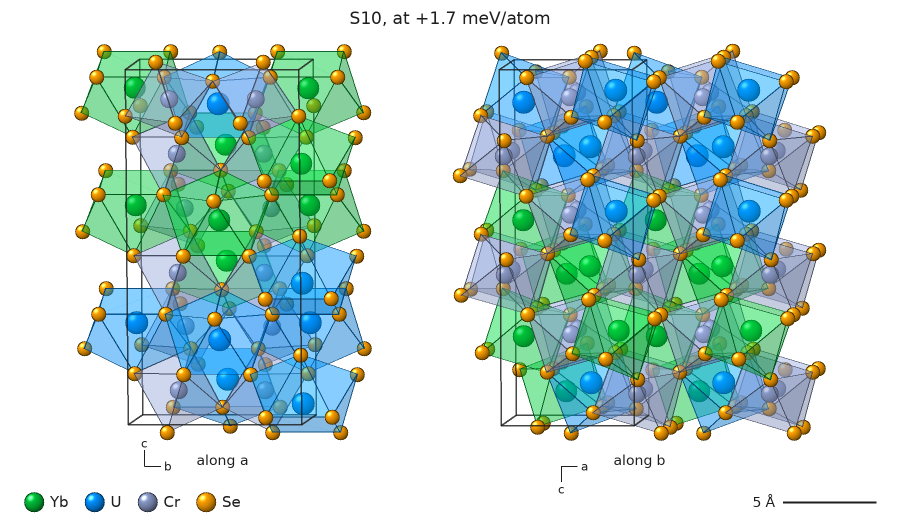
S10, at +1.7 meV/atom, seen along a (left) and along b (right), with its conventional cell outlined. Polyhedra are drawn round Yb, U and Cr.

S11, with 40 atoms in the cell that was calculated:
Pc; a 9.408, b 12.834, c 7.198, α 90.0, β 90.0, γ 90.0
Yb 2a 0.000 0.147 0.121
Yb 2a 0.500 0.095 0.891
U 2a 0.500 0.596 0.876
U 2a 0.000 0.342 0.627
Cr 2a 0.749 0.377 0.000
Cr 2a 0.749 0.126 0.506
Cr 2a 0.251 0.377 0.000
Cr 2a 0.250 0.127 0.506
Se 2a 0.000 0.550 0.467
Se 2a 0.500 0.303 0.031
Se 2a 0.500 0.199 0.547
Se 2a 0.808 0.208 0.830
Se 2a 0.693 0.456 0.678
Se 2a 0.809 0.292 0.319
Se 2a 0.307 0.456 0.678
Se 2a 0.192 0.208 0.830
Se 2a 0.191 0.292 0.319
Se 2a 0.000 0.056 0.471
Se 2a 0.689 0.960 0.687
Se 2a 0.310 0.960 0.686
Yb has 8 Se at 2.78–3.27 Å; U has 8 Se at 2.80–3.27 Å; Cr has 6 Se at 2.53–2.62 Å.
Volume 21.73 Å³/atom. Energy +2.0 meV/atom.
By those neighbours, the Yb polyhedra share corners and edges with one another and form sheets; the U polyhedra share corners and edges with one another and form sheets; the Cr polyhedra share corners with one another and form a three-dimensional network. All the bonds between cations and anions together form a three-dimensional network.

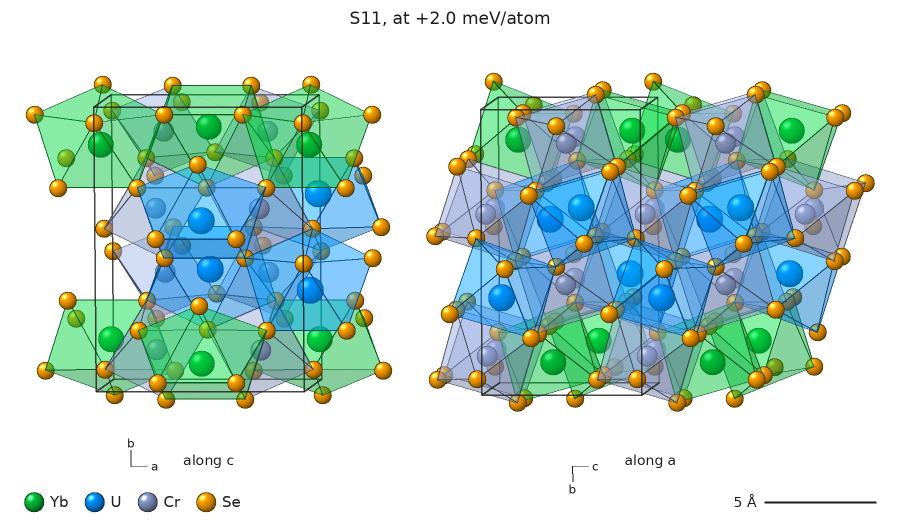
S11, at +2.0 meV/atom, seen along c (left) and along a (right), with its conventional cell outlined. Polyhedra are drawn round Yb, U and Cr.

S12, with 60 atoms in the cell that was calculated:
P1; a 6.420, b 9.432, c 21.558, α 90.0, β 90.0, γ 90.1
Yb 0.943 0.498 0.210
Yb 0.451 0.011 0.787
Yb 0.549 0.509 0.714
Yb 0.058 0.989 0.625
Yb 0.558 0.502 0.045
Yb 0.953 0.489 0.879
U 0.069 0.998 0.292
U 0.940 0.499 0.544
U 0.442 0.001 0.125
U 0.059 0.998 0.957
U 0.437 0.002 0.460
U 0.565 0.501 0.375
Cr 0.507 0.750 0.916
Cr 0.006 0.748 0.082
Cr 0.003 0.249 0.083
Cr 0.500 0.253 0.916
Cr 0.503 0.749 0.250
Cr 0.002 0.748 0.417
Cr 0.999 0.248 0.418
Cr 0.501 0.251 0.250
Cr 0.504 0.751 0.585
Cr 0.006 0.750 0.752
Cr 0.997 0.249 0.750
Cr 0.498 0.252 0.585
Se 0.838 0.306 0.309
Se 0.322 0.186 0.688
Se 0.342 0.808 0.693
Se 0.683 0.682 0.814
Se 0.662 0.308 0.809
Se 0.166 0.191 0.191
Se 0.859 0.998 0.073
Se 0.841 0.693 0.309
Se 0.646 0.001 0.904
Se 0.360 0.502 0.931
Se 0.169 0.808 0.191
Se 0.842 0.691 0.976
Se 0.820 0.320 0.647
Se 0.336 0.190 0.024
Se 0.341 0.809 0.024
Se 0.672 0.691 0.143
Se 0.668 0.307 0.143
Se 0.158 0.192 0.527
Se 0.166 0.804 0.525
Se 0.836 0.692 0.645
Se 0.648 0.000 0.241
Se 0.353 0.500 0.261
Se 0.147 0.498 0.429
Se 0.855 0.998 0.406
Se 0.832 0.307 0.978
Se 0.337 0.194 0.358
Se 0.341 0.805 0.359
Se 0.666 0.693 0.477
Se 0.662 0.307 0.477
Se 0.165 0.193 0.857
Se 0.183 0.819 0.855
Se 0.148 0.499 0.096
Se 0.649 0.002 0.574
Se 0.357 0.502 0.597
Se 0.145 0.499 0.764
Se 0.857 0.999 0.738
Yb has 7 or 8 Se at 2.76–3.30 Å; U has 8 Se at 2.80–3.30 Å; Cr has 6 Se at 2.54–2.62 Å.
Volume 21.76 Å³/atom. Energy +2.0 meV/atom.
By those neighbours, the Yb polyhedra share corners and edges with one another and form sheets; the U polyhedra share corners and edges with one another and form sheets; the Cr polyhedra share corners with one another and form a three-dimensional network. All the bonds between cations and anions together form a three-dimensional network.

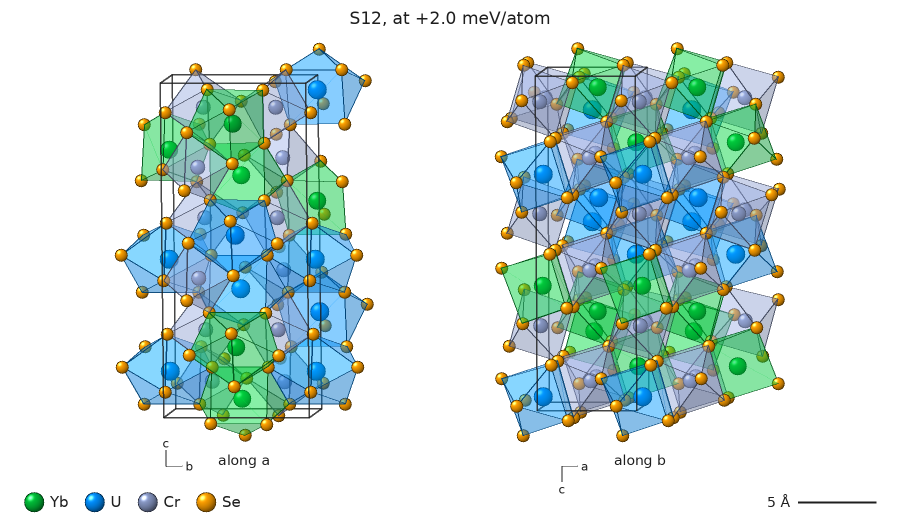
S12, at +2.0 meV/atom, seen along a (left) and along b (right), with its conventional cell outlined. Polyhedra are drawn round Yb, U and Cr.

S13, with 60 atoms in the cell that was calculated:
P1; a 6.417, b 9.425, c 21.564, α 90.0, β 90.0, γ 90.0
Yb 0.119 0.498 0.959
Yb 0.232 0.001 0.214
Yb 0.729 0.502 0.461
Yb 0.726 0.508 0.796
Yb 0.619 0.007 0.050
Yb 0.217 0.998 0.885
U 0.605 0.002 0.716
U 0.104 0.502 0.297
U 0.229 0.002 0.546
U 0.107 0.502 0.630
U 0.725 0.502 0.129
U 0.604 0.002 0.379
Cr 0.670 0.752 0.589
Cr 0.170 0.751 0.756
Cr 0.169 0.251 0.087
Cr 0.667 0.252 0.922
Cr 0.671 0.752 0.923
Cr 0.172 0.752 0.087
Cr 0.173 0.252 0.420
Cr 0.673 0.252 0.254
Cr 0.673 0.753 0.254
Cr 0.173 0.753 0.421
Cr 0.167 0.252 0.757
Cr 0.669 0.253 0.590
Se 0.333 0.196 0.312
Se 0.832 0.308 0.363
Se 0.832 0.697 0.363
Se 0.500 0.812 0.817
Se 0.493 0.186 0.817
Se 0.996 0.315 0.861
Se 0.005 0.693 0.863
Se 0.334 0.808 0.312
Se 0.526 0.503 0.576
Se 0.812 0.002 0.935
Se 0.027 0.001 0.101
Se 0.317 0.502 0.744
Se 0.330 0.196 0.648
Se 0.829 0.310 0.698
Se 0.832 0.697 0.697
Se 0.508 0.810 0.147
Se 0.505 0.195 0.148
Se 0.005 0.312 0.195
Se 0.006 0.692 0.195
Se 0.331 0.809 0.648
Se 0.525 0.503 0.909
Se 0.821 0.002 0.266
Se 0.024 0.003 0.431
Se 0.313 0.501 0.075
Se 0.335 0.192 0.981
Se 0.837 0.312 0.028
Se 0.844 0.686 0.027
Se 0.505 0.812 0.481
Se 0.504 0.193 0.481
Se 0.003 0.311 0.528
Se 0.003 0.694 0.528
Se 0.344 0.816 0.983
Se 0.525 0.503 0.245
Se 0.813 0.003 0.600
Se 0.024 0.002 0.768
Se 0.319 0.502 0.410
Yb has 7 or 8 Se at 2.76–3.35 Å (uncounted ones from 3.37); U has 8 Se at 2.81–3.28 Å; Cr has 6 Se at 2.54–2.63 Å.
Volume 21.74 Å³/atom. Energy +2.1 meV/atom.
By those neighbours, the Yb polyhedra share corners and edges with one another and form isolated groups and sheets; the U polyhedra share corners and edges with one another and form sheets; the Cr polyhedra share corners with one another and form a three-dimensional network. All the bonds between cations and anions together form a three-dimensional network.

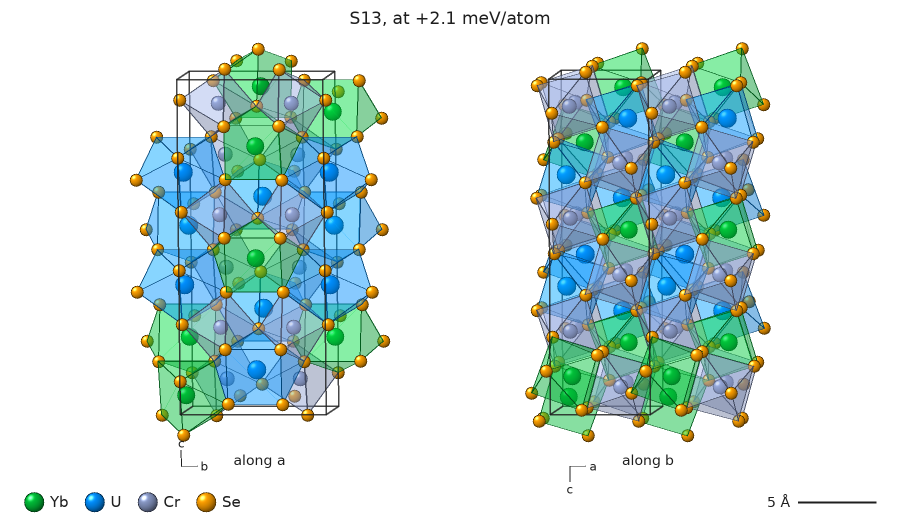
S13, at +2.1 meV/atom, seen along a (left) and along b (right), with its conventional cell outlined. Polyhedra are drawn round Yb, U and Cr.

S14, with 60 atoms in the cell that was calculated:
P1; a 6.420, b 9.428, c 21.562, α 90.0, β 90.0, γ 90.0
Yb 0.944 0.495 0.209
Yb 0.453 0.004 0.121
Yb 0.554 0.501 0.715
Yb 0.056 0.995 0.959
Yb 0.550 0.503 0.046
Yb 0.951 0.500 0.881
U 0.065 0.999 0.627
U 0.942 0.499 0.544
U 0.436 0.001 0.459
U 0.063 0.999 0.290
U 0.439 0.001 0.794
U 0.567 0.501 0.374
Cr 0.502 0.750 0.919
Cr 0.002 0.749 0.083
Cr 0.000 0.250 0.416
Cr 0.500 0.251 0.249
Cr 0.503 0.750 0.249
Cr 0.002 0.748 0.416
Cr 0.004 0.249 0.753
Cr 0.502 0.250 0.585
Cr 0.503 0.750 0.585
Cr 0.005 0.750 0.753
Cr 0.999 0.250 0.083
Cr 0.500 0.251 0.919
Se 0.834 0.309 0.646
Se 0.329 0.187 0.023
Se 0.339 0.808 0.693
Se 0.670 0.691 0.812
Se 0.666 0.309 0.143
Se 0.163 0.193 0.525
Se 0.856 0.999 0.405
Se 0.842 0.693 0.307
Se 0.646 0.000 0.238
Se 0.357 0.500 0.930
Se 0.177 0.815 0.188
Se 0.833 0.689 0.978
Se 0.827 0.315 0.979
Se 0.338 0.193 0.357
Se 0.337 0.809 0.025
Se 0.674 0.687 0.144
Se 0.666 0.307 0.476
Se 0.163 0.191 0.861
Se 0.165 0.806 0.525
Se 0.835 0.691 0.646
Se 0.647 0.000 0.573
Se 0.353 0.500 0.261
Se 0.148 0.499 0.428
Se 0.857 0.999 0.741
Se 0.838 0.305 0.308
Se 0.336 0.191 0.693
Se 0.340 0.806 0.357
Se 0.668 0.692 0.476
Se 0.668 0.309 0.812
Se 0.169 0.189 0.189
Se 0.167 0.808 0.860
Se 0.144 0.499 0.096
Se 0.649 0.001 0.908
Se 0.360 0.500 0.598
Se 0.145 0.499 0.765
Se 0.858 0.999 0.072
Yb has 7 or 8 Se at 2.76–3.35 Å (uncounted ones from 3.39); U has 8 Se at 2.79–3.31 Å; Cr has 6 Se at 2.53–2.63 Å.
Volume 21.75 Å³/atom. Energy +2.1 meV/atom.
By those neighbours, the Yb polyhedra share corners and edges with one another and form sheets; the U polyhedra share corners and edges with one another and form sheets; the Cr polyhedra share corners with one another and form a three-dimensional network. All the bonds between cations and anions together form a three-dimensional network.

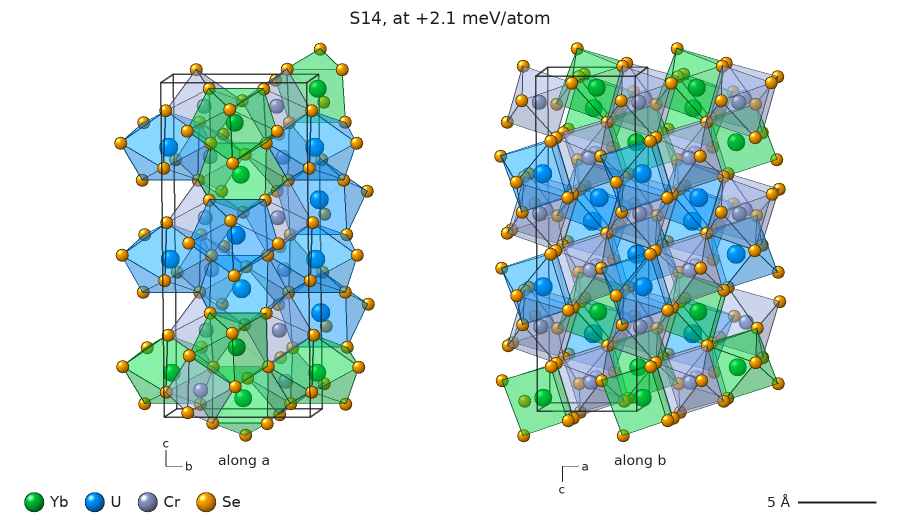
S14, at +2.1 meV/atom, seen along a (left) and along b (right), with its conventional cell outlined. Polyhedra are drawn round Yb, U and Cr.

S15, with 60 atoms in the cell that was calculated:
P1; a 7.195, b 9.419, c 19.227, α 90.0, β 90.0, γ 90.0
Yb 0.885 0.500 0.768
Yb 0.115 0.000 0.729
Yb 0.384 0.500 0.896
Yb 0.616 0.000 0.604
Yb 0.122 0.000 0.064
Yb 0.383 0.500 0.228
U 0.623 0.000 0.936
U 0.874 0.500 0.434
U 0.125 0.000 0.397
U 0.375 0.500 0.563
U 0.880 0.500 0.104
U 0.625 0.000 0.270
Cr 0.500 0.250 0.749
Cr 0.000 0.750 0.916
Cr 0.000 0.251 0.916
Cr 0.500 0.750 0.749
Cr 0.499 0.250 0.415
Cr 0.999 0.750 0.582
Cr 0.999 0.251 0.582
Cr 0.500 0.750 0.416
Cr 0.504 0.249 0.082
Cr 0.999 0.750 0.249
Cr 0.999 0.250 0.249
Cr 0.504 0.750 0.082
Se 0.820 0.190 0.693
Se 0.319 0.811 0.972
Se 0.319 0.189 0.972
Se 0.679 0.309 0.861
Se 0.680 0.691 0.861
Se 0.180 0.312 0.805
Se 0.181 0.688 0.805
Se 0.821 0.810 0.693
Se 0.459 0.000 0.797
Se 0.541 0.500 0.700
Se 0.968 0.000 0.867
Se 0.041 0.500 0.965
Se 0.821 0.194 0.362
Se 0.320 0.808 0.638
Se 0.320 0.191 0.638
Se 0.677 0.309 0.527
Se 0.677 0.691 0.527
Se 0.178 0.307 0.470
Se 0.178 0.693 0.470
Se 0.822 0.807 0.362
Se 0.470 0.000 0.465
Se 0.530 0.500 0.366
Se 0.958 0.000 0.534
Se 0.031 0.500 0.631
Se 0.827 0.193 0.029
Se 0.321 0.810 0.305
Se 0.321 0.190 0.304
Se 0.677 0.306 0.195
Se 0.677 0.694 0.195
Se 0.184 0.310 0.139
Se 0.184 0.690 0.139
Se 0.827 0.807 0.029
Se 0.466 0.000 0.130
Se 0.536 0.500 0.034
Se 0.969 0.000 0.200
Se 0.039 0.500 0.296
Yb has 8 Se at 2.79–3.32 Å; U has 8 Se at 2.80–3.28 Å; Cr has 6 Se at 2.54–2.61 Å.
Volume 21.72 Å³/atom. Energy +2.1 meV/atom.
By those neighbours, the Yb polyhedra share corners and edges with one another and form sheets; the U polyhedra share corners and edges with one another and form sheets; the Cr polyhedra share corners with one another and form a three-dimensional network. All the bonds between cations and anions together form a three-dimensional network.

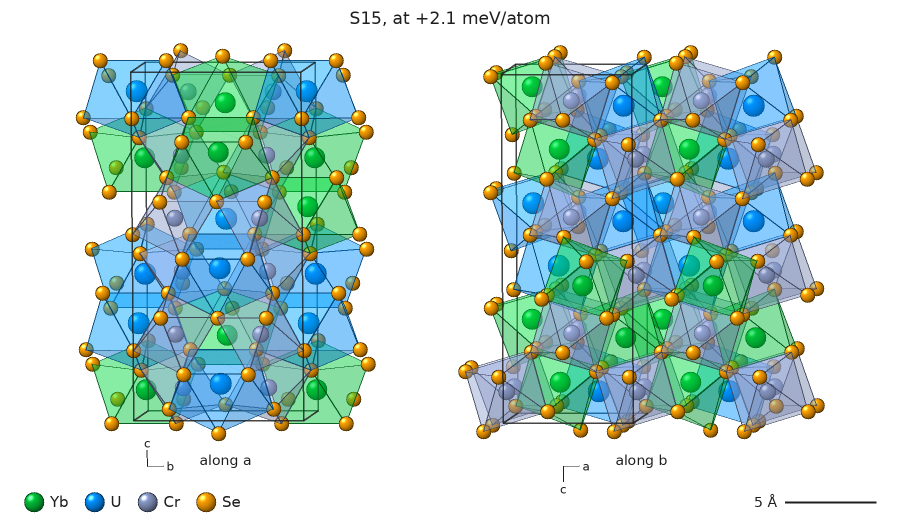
S15, at +2.1 meV/atom, seen along a (left) and along b (right), with its conventional cell outlined. Polyhedra are drawn round Yb, U and Cr.

S16, with 60 atoms in the cell that was calculated:
P1; a 7.195, b 9.416, c 19.241, α 90.1, β 90.2, γ 90.0
Yb 0.889 0.001 0.511
Yb 0.391 0.000 0.312
Yb 0.623 0.500 0.348
Yb 0.123 0.500 0.807
Yb 0.391 0.000 0.643
Yb 0.620 0.499 0.682
U 0.127 0.501 0.476
U 0.882 0.000 0.848
U 0.135 0.500 0.143
U 0.885 0.000 0.185
U 0.382 0.000 0.974
U 0.634 0.500 0.015
Cr 0.504 0.250 0.496
Cr 0.006 0.750 0.328
Cr 0.006 0.250 0.328
Cr 0.504 0.751 0.496
Cr 0.507 0.250 0.830
Cr 0.005 0.750 0.662
Cr 0.005 0.250 0.662
Cr 0.506 0.750 0.829
Cr 0.511 0.251 0.160
Cr 0.009 0.750 0.996
Cr 0.009 0.251 0.995
Cr 0.511 0.750 0.160
Se 0.184 0.191 0.551
Se 0.682 0.808 0.273
Se 0.682 0.193 0.273
Se 0.328 0.309 0.384
Se 0.328 0.691 0.384
Se 0.823 0.310 0.439
Se 0.822 0.690 0.439
Se 0.183 0.810 0.551
Se 0.542 0.000 0.447
Se 0.473 0.500 0.545
Se 0.043 0.000 0.375
Se 0.968 0.500 0.280
Se 0.184 0.192 0.884
Se 0.688 0.814 0.605
Se 0.687 0.188 0.606
Se 0.327 0.310 0.718
Se 0.327 0.689 0.718
Se 0.826 0.308 0.774
Se 0.826 0.691 0.774
Se 0.183 0.808 0.884
Se 0.536 0.000 0.781
Se 0.466 0.500 0.878
Se 0.047 0.000 0.711
Se 0.965 0.500 0.615
Se 0.192 0.192 0.217
Se 0.686 0.807 0.942
Se 0.687 0.193 0.942
Se 0.330 0.308 0.049
Se 0.330 0.693 0.049
Se 0.833 0.307 0.107
Se 0.833 0.693 0.107
Se 0.191 0.808 0.217
Se 0.546 0.000 0.112
Se 0.481 0.500 0.210
Se 0.042 0.000 0.045
Se 0.976 0.500 0.946
Yb has 8 Se at 2.78–3.35 Å; U has 8 Se at 2.79–3.28 Å; Cr has 6 Se at 2.53–2.61 Å.
Volume 21.73 Å³/atom. Energy +2.2 meV/atom.
By those neighbours, the Yb polyhedra share corners and edges with one another and form sheets; the U polyhedra share corners and edges with one another and form isolated groups and sheets; the Cr polyhedra share corners with one another and form a three-dimensional network. All the bonds between cations and anions together form a three-dimensional network.

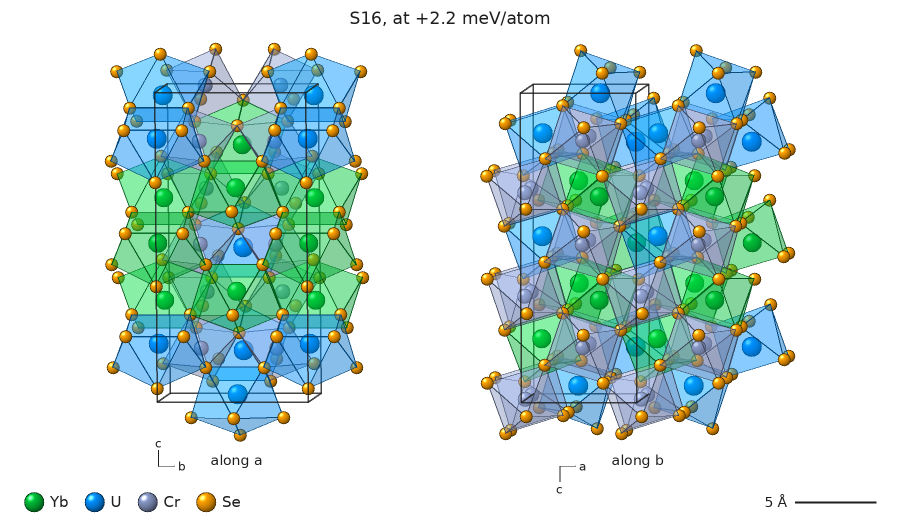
S16, at +2.2 meV/atom, seen along a (left) and along b (right), with its conventional cell outlined. Polyhedra are drawn round Yb, U and Cr.

S94, with 60 atoms in the cell that was calculated:
P1; a 7.173, b 9.470, c 19.355, α 91.5, β 90.1, γ 90.3
Yb 0.100 0.512 0.484
Yb 0.873 0.006 0.516
Yb 0.372 0.986 0.318
Yb 0.597 0.493 0.358
Yb 0.374 0.006 0.644
Yb 0.604 0.512 0.679
U 0.106 0.522 0.806
U 0.858 0.019 0.850
U 0.108 0.489 0.156
U 0.865 0.994 0.181
U 0.359 0.032 0.976
U 0.618 0.468 0.029
Cr 0.486 0.254 0.501
Cr 0.983 0.748 0.332
Cr 0.986 0.243 0.335
Cr 0.487 0.756 0.499
Cr 0.479 0.266 0.833
Cr 0.989 0.762 0.666
Cr 0.989 0.260 0.667
Cr 0.480 0.774 0.834
Cr 0.500 0.242 0.172
Cr 0.976 0.757 0.996
Cr 0.213 0.438 0.970
Cr 0.490 0.736 0.164
Se 0.170 0.191 0.558
Se 0.669 0.807 0.274
Se 0.665 0.179 0.281
Se 0.297 0.315 0.393
Se 0.306 0.691 0.388
Se 0.810 0.312 0.445
Se 0.804 0.692 0.441
Se 0.164 0.815 0.555
Se 0.525 0.003 0.452
Se 0.450 0.508 0.546
Se 0.024 0.998 0.381
Se 0.940 0.492 0.289
Se 0.164 0.225 0.888
Se 0.673 0.821 0.608
Se 0.670 0.197 0.610
Se 0.313 0.324 0.721
Se 0.315 0.708 0.720
Se 0.800 0.326 0.776
Se 0.799 0.709 0.776
Se 0.161 0.829 0.887
Se 0.512 0.017 0.784
Se 0.452 0.520 0.884
Se 0.030 0.014 0.715
Se 0.956 0.508 0.621
Se 0.175 0.178 0.226
Se 0.657 0.840 0.943
Se 0.667 0.213 0.941
Se 0.302 0.286 0.065
Se 0.293 0.657 0.050
Se 0.812 0.290 0.117
Se 0.810 0.682 0.108
Se 0.168 0.798 0.220
Se 0.515 0.986 0.115
Se 0.463 0.492 0.217
Se 0.023 0.998 0.046
Se 0.909 0.525 0.935
Yb has 7 or 8 Se at 2.77–3.35 Å (uncounted ones from 3.43); U has 7 or 8 Se at 2.79–3.31 Å; Cr has 5 or 6 Se at 2.44–2.70 Å.
Volume 21.91 Å³/atom. Energy +10.6 meV/atom.
By those neighbours, the Yb polyhedra share corners and edges with one another and form sheets; the U polyhedra share corners and edges with one another and form sheets; the Cr polyhedra share corners and edges with one another and form a three-dimensional network. All the bonds between cations and anions together form a three-dimensional network.

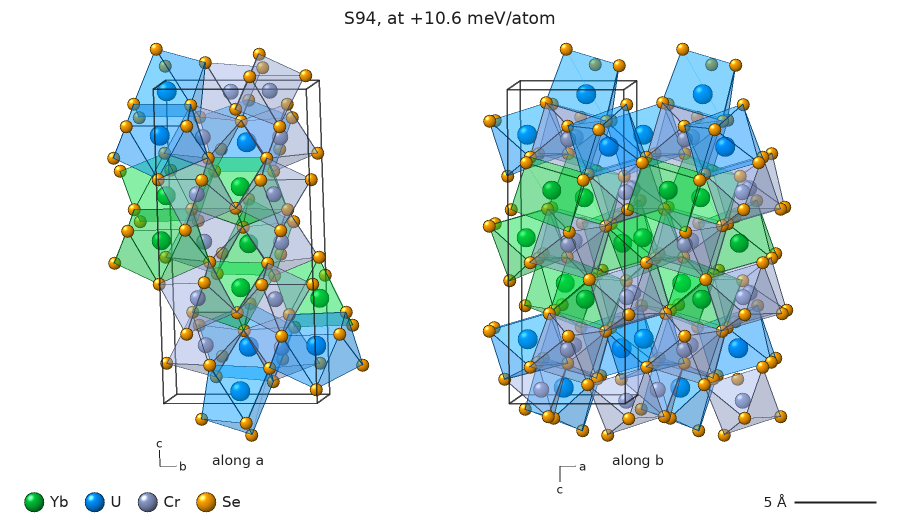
S94, at +10.6 meV/atom, seen along a (left) and along b (right), with its conventional cell outlined. Polyhedra are drawn round Yb, U and Cr.

S116, with 60 atoms in the cell that was calculated:
P1; a 8.757, b 13.390, c 13.407, α 80.0, β 77.1, γ 83.0
Yb 0.674 0.328 0.166
Yb 0.790 0.557 0.275
Yb 0.558 0.610 0.054
Yb 0.453 0.894 0.945
Yb 0.011 0.998 0.009
Yb 0.987 0.003 0.494
U 0.663 0.332 0.674
U 0.328 0.175 0.326
U 0.341 0.666 0.346
U 0.004 0.496 0.989
U 0.213 0.944 0.725
U 0.657 0.823 0.654
Cr 0.556 0.110 0.060
Cr 0.334 0.165 0.833
Cr 0.109 0.224 0.610
Cr 0.891 0.277 0.392
Cr 0.768 0.056 0.275
Cr 0.224 0.440 0.724
Cr 0.001 0.497 0.501
Cr 0.330 0.664 0.829
Cr 0.441 0.388 0.937
Cr 0.895 0.777 0.390
Cr 0.667 0.835 0.169
Cr 0.101 0.719 0.608
Se 0.511 0.008 0.242
Se 0.293 0.067 0.020
Se 0.068 0.120 0.806
Se 0.583 0.221 0.874
Se 0.366 0.278 0.653
Se 0.146 0.332 0.428
Se 0.845 0.174 0.579
Se 0.626 0.211 0.362
Se 0.399 0.275 0.121
Se 0.265 0.065 0.529
Se 0.033 0.123 0.302
Se 0.815 0.155 0.091
Se 0.188 0.334 0.904
Se 0.969 0.386 0.681
Se 0.746 0.436 0.469
Se 0.247 0.552 0.544
Se 0.052 0.616 0.321
Se 0.843 0.667 0.076
Se 0.502 0.496 0.253
Se 0.292 0.549 0.009
Se 0.081 0.606 0.789
Se 0.953 0.386 0.196
Se 0.714 0.439 0.966
Se 0.478 0.495 0.757
Se 0.852 0.663 0.569
Se 0.631 0.731 0.354
Se 0.403 0.780 0.143
Se 0.912 0.893 0.210
Se 0.715 0.952 0.992
Se 0.506 0.000 0.743
Se 0.167 0.830 0.923
Se 0.941 0.876 0.690
Se 0.723 0.937 0.454
Se 0.595 0.718 0.856
Se 0.364 0.764 0.643
Se 0.150 0.829 0.425
Yb has 6 Se at 2.73–2.89 Å; U has 6 Se at 2.79–2.88 Å; Cr has 6 Se at 2.55–2.88 Å.
Volume 25.05 Å³/atom. Energy +15.5 meV/atom.
By those neighbours, the Yb polyhedra share corners and edges with one another and form isolated groups and sheets; the U polyhedra share corners and edges with one another and form isolated groups and chains; the Cr polyhedra share edges with one another and form sheets. All the bonds between cations and anions together form a three-dimensional network.

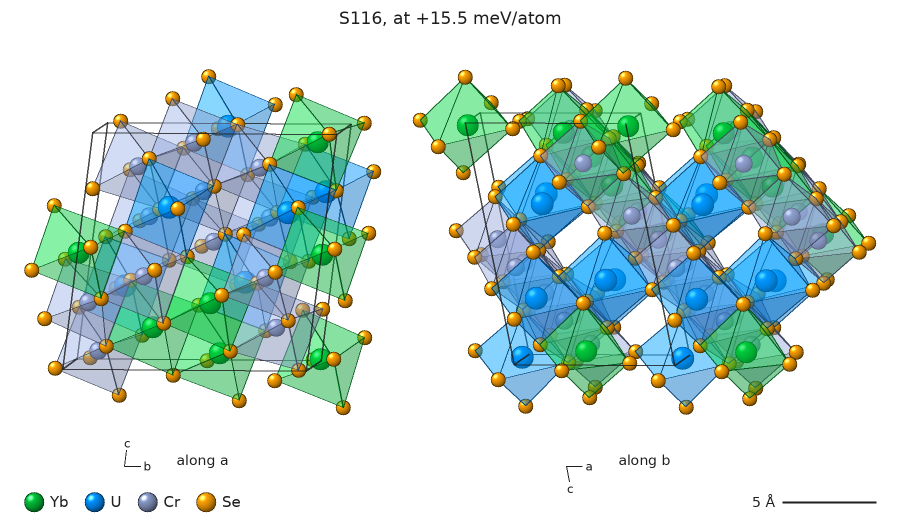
S116, at +15.5 meV/atom, seen along a (left) and along b (right), with its conventional cell outlined. Polyhedra are drawn round Yb, U and Cr.

S119, with 20 atoms in the cell that was calculated:
P1; a 6.645, b 7.850, c 10.364, α 77.3, β 78.5, γ 73.5
Yb 0.999 0.178 0.324
Yb 0.506 0.996 0.503
U 0.995 0.998 0.996
U 0.509 0.499 0.508
Cr 0.495 0.665 0.833
Cr 0.998 0.499 0.999
Cr 0.502 0.338 0.167
Cr 0.010 0.825 0.671
Se 0.246 0.519 0.758
Se 0.732 0.357 0.936
Se 0.248 0.188 0.075
Se 0.768 0.806 0.900
Se 0.260 0.644 0.065
Se 0.729 0.509 0.241
Se 0.731 0.011 0.245
Se 0.229 0.834 0.431
Se 0.757 0.663 0.608
Se 0.262 0.339 0.402
Se 0.771 0.152 0.588
Se 0.252 0.978 0.749
Yb has 6 Se at 2.75–2.85 Å; U has 6 Se at 2.79–2.87 Å; Cr has 6 Se at 2.55–2.78 Å.
Volume 25.01 Å³/atom. Energy +15.7 meV/atom.
By those neighbours, the Yb polyhedra share edges with one another and form chains; no two U share an anion; the Cr polyhedra share edges with one another and form chains. All the bonds between cations and anions together form a three-dimensional network.

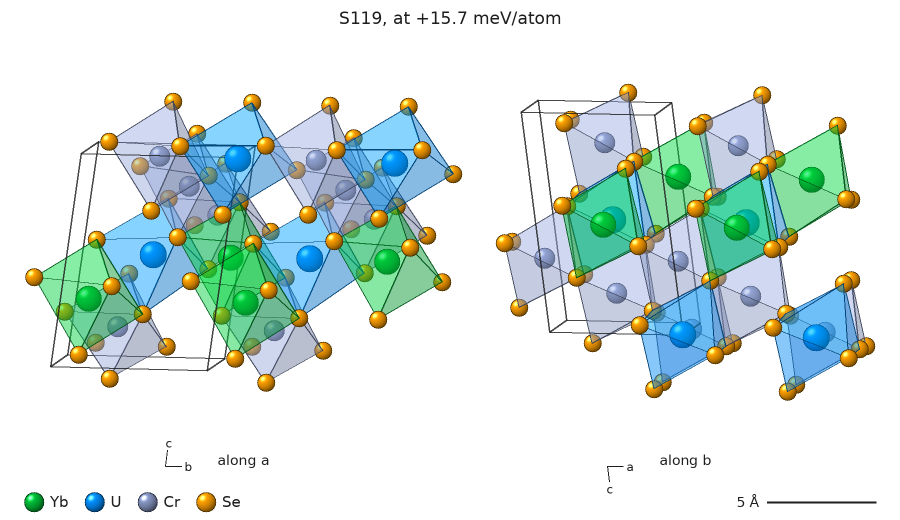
S119, at +15.7 meV/atom, seen along a (left) and along b (right), with its conventional cell outlined. Polyhedra are drawn round Yb, U and Cr.

S181, with 20 atoms in the cell that was calculated:
P-1; a 6.678, b 7.822, c 10.438, α 77.0, β 77.5, γ 73.9
Yb 2i 0.994 0.174 0.325
U 1a 0.000 0.000 0.000
U 1h 0.500 0.500 0.500
Cr 2i 0.493 0.666 0.834
Cr 1c 0.000 0.500 0.000
Cr 1f 0.500 0.000 0.500
Se 2i 0.267 0.494 0.760
Se 2i 0.740 0.357 0.934
Se 2i 0.249 0.191 0.076
Se 2i 0.731 0.010 0.246
Se 2i 0.257 0.846 0.421
Se 2i 0.725 0.684 0.596
Yb has 6 Se at 2.77–2.82 Å; U has 6 Se at 2.79–2.87 Å; Cr has 6 Se at 2.58–2.76 Å.
Volume 25.17 Å³/atom. Energy +20.7 meV/atom.
By those neighbours, the Yb polyhedra share edges with one another and form isolated groups; no two U share an anion; the Cr polyhedra share edges with one another and form sheets. All the bonds between cations and anions together form a three-dimensional network.

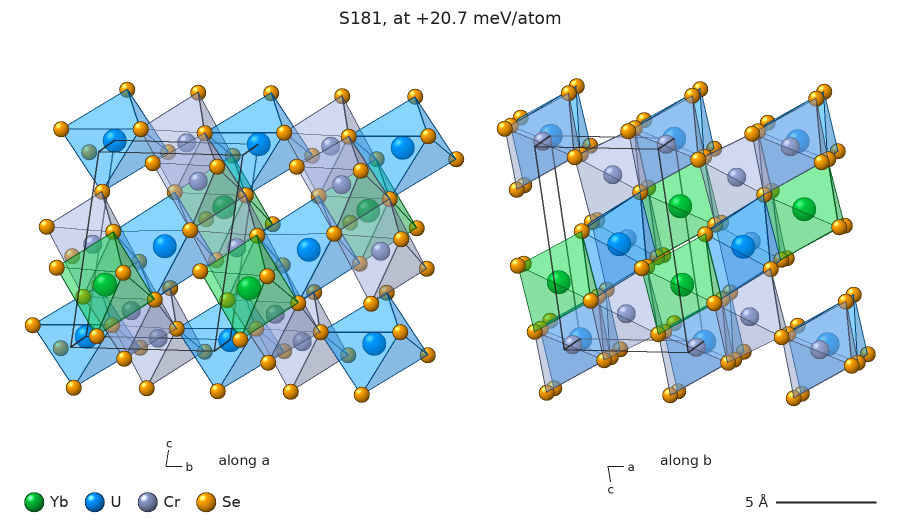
S181, at +20.7 meV/atom, seen along a (left) and along b (right), with its conventional cell outlined. Polyhedra are drawn round Yb, U and Cr.

The lowest state's formation energy from the elements is -0.986 eV per atom. It lies at +41.2 meV/atom against the lowest mixture of the competing phases that were tried.
